# Phonon polaritons: Mn2Cu2Sn2O9, polymorph F1

The nominal charges in Mn2Cu2Sn2O9 are Mn +4, Cu +1, Sn +4 and O -2.

The state of this polymorph that was run is F1-1.

The modes are from r²SCAN+rVV10 with a Hubbard U of 4.14 eV on Cu and 5.55 eV on Mn, and the response to a field from HSE06, in our DFT code. The log of the vibrations tells of the spins and the U.

Light and a polar vibration of the same frequency mix into a phonon polariton. Its wave vector is k = 2πν√ε(ν), where ε(ν) is ε∞ plus each mode's S/(ν₀² − ν²). The strengths S follow from the Born charges and the modes, and are printed in the log of the infrared spectrum.

With ε∞ of 5.038, 4.463 and 4.699 along x, y and z, and without damping, these give the following. A dash marks a negative permittivity, at which no wave travels. Only the diagonal is used, which is approximate in a crystal of this low symmetry.

| cm⁻¹ | ε xx | ε yy | ε zz | k/2π along x, y, z's fields (cm⁻¹) |
| --- | --- | --- | --- | --- |
| 10.4 | 14.13 | 12.01 | 12.63 | 39 36 37 |
| 20.4 | 14.25 | 12.06 | 12.69 | 77 71 73 |
| 30.4 | 14.49 | 12.17 | 12.79 | 116 106 109 |
| 40.4 | 14.87 | 12.32 | 12.95 | 156 142 145 |
| 50.4 | 15.50 | 12.57 | 13.19 | 198 179 183 |
| 60.4 | 16.67 | 12.95 | 13.59 | 247 217 223 |
| 70.4 | 19.46 | 13.67 | 14.42 | 311 260 267 |
| 80.4 | 78.76 | 17.11 | 27.76 | 714 333 424 |
| 90.4 | 57.38 | 35.58 | 27.06 | 685 539 470 |
| 100.4 | 2.62 | 8.57 | 10.26 | 163 294 322 |
| 110.4 | 10.13 | 16.94 | 12.45 | 351 454 390 |
| 120.4 | 22.22 | 26.69 | 32.83 | 568 622 690 |
| 130.4 | 24.66 | 27.97 | 21.02 | 647 690 598 |
| 140.4 | 11.45 | 11.91 | 14.44 | 475 485 534 |
| 150.4 | 12.60 | 11.50 | 11.06 | 534 510 500 |
| 160.4 | 7.56 | 12.59 | 14.38 | 441 569 608 |
| 170.4 | 10.38 | 16.72 | 16.29 | 549 697 688 |
| 180.4 | 11.75 | 9.19 | 16.73 | 618 547 738 |
| 190.4 | 13.22 | 13.67 | 22.40 | 692 704 901 |
| 200.4 | 6.76 | 6.96 | -21.55 | 521 529 – |
| 210.4 | 11.14 | 13.14 | 27.23 | 702 763 1098 |
| 220.4 | 14.15 | 17.16 | 8.77 | 829 913 653 |
| 230.4 | 11.59 | 7.68 | 10.38 | 784 639 742 |
| 240.4 | 17.61 | 2.69 | 51.87 | 1009 395 1731 |
| 250.4 | 15.34 | 21.51 | 126.77 | 981 1161 2819 |
| 260.4 | 8.36 | 1.78 | 3.98 | 753 347 520 |
| 270.4 | 17.34 | 20.33 | 10.61 | 1126 1219 881 |
| 280.4 | 14.22 | 7.85 | 14.68 | 1057 786 1074 |
| 290.4 | 25.54 | 18.08 | 23.99 | 1468 1235 1422 |
| 300.4 | -12.47 | 33.54 | 16.95 | – 1740 1237 |
| 310.4 | 6.15 | -280.11 | -226.58 | 770 – – |
| 320.4 | 11.70 | -12.53 | -8.94 | 1096 – – |
| 330.4 | 15.13 | 0.54 | 4.59 | 1285 242 708 |
| 340.4 | 20.10 | 3.45 | 6.10 | 1526 632 841 |
| 350.4 | 45.02 | 10.74 | 38.73 | 2351 1149 2181 |
| 360.4 | 164.90 | 46.02 | -0.18 | 4628 2445 – |
| 370.4 | -4.52 | 3.52 | 1.88 | – 695 507 |
| 380.4 | 7.76 | 12.66 | 5.27 | 1060 1354 873 |
| 390.4 | 10.12 | 5.60 | 7.93 | 1242 924 1099 |
| 400.4 | 17.11 | 13.11 | 11.07 | 1656 1450 1332 |
| 410.4 | 46.66 | 25.63 | 17.89 | 2803 2078 1736 |
| 420.4 | 52.96 | 38.10 | 39.07 | 3059 2595 2628 |
| 430.4 | 4.51 | -26.52 | 12.13 | 914 – 1499 |
| 440.4 | 7.76 | 7.53 | -11.19 | 1227 1208 – |
| 450.4 | -110.41 | -266.06 | -175.87 | – – – |
| 460.4 | 0.41 | -15.68 | -7.11 | 293 – – |
| 470.4 | 7.70 | -4.92 | -0.29 | 1306 – – |
| 480.4 | 12.77 | -0.12 | 4.35 | 1716 – 1002 |
| 490.4 | 22.40 | 3.68 | 27.23 | 2321 941 2559 |
| 500.4 | 29.53 | 8.67 | -0.76 | 2719 1473 – |
| 510.4 | 207.60 | 30.55 | 15.92 | 7354 2821 2037 |
| 520.4 | -28.15 | -17.57 | 3.14 | – – 922 |
| 530.4 | -0.91 | 4.42 | 8.76 | – 1114 1570 |
| 540.4 | 4.58 | 60.07 | -2.42 | 1156 4188 – |
| 550.4 | 9.44 | -16.39 | -0.52 | 1691 – – |
| 560.4 | 8.32 | -7.10 | 3.08 | 1616 – 983 |
| 570.4 | 128.88 | -0.52 | 12.75 | 6475 – 2036 |
| 580.4 | -22.73 | 3.57 | 17.08 | – 1096 2399 |
| 590.4 | -21.05 | -23.32 | -39.57 | – – – |
| 600.4 | -2.31 | -5.57 | 4.98 | – – 1339 |
| 610.4 | -4.03 | -3.06 | -8.48 | – – – |
| 620.4 | -14.01 | -3.01 | -2.85 | – – – |
| 630.4 | -4.83 | -1.27 | -0.48 | – – – |
| 640.4 | -1.37 | -0.07 | 1.24 | – – 713 |
| 650.4 | 8.43 | 4.43 | 3.43 | 1888 1369 1205 |
| 660.4 | -3.94 | -2.03 | 4.30 | – – 1369 |
| 670.4 | 1.09 | -0.55 | 8.55 | 700 – 1961 |
| 680.4 | 96.39 | 2.88 | 125.11 | 6680 1154 7610 |
| 690.4 | -8.71 | 0.21 | -16.37 | – 318 – |
| 700.4 | -3.77 | 0.58 | -4.69 | – 532 – |
| 710.4 | -2.21 | 0.85 | -1.83 | – 655 – |
| 720.4 | -1.28 | 1.08 | -0.24 | – 750 – |
| 730.4 | -0.56 | 1.30 | 1.25 | – 833 816 |
| 740.4 | 0.36 | 1.57 | 4.97 | 442 929 1650 |
| 750.4 | -0.78 | 1.37 | -5.62 | – 877 – |
| 760.4 | 0.13 | 1.64 | -1.06 | 276 974 – |
| 770.4 | 0.52 | 1.79 | -0.01 | 556 1031 – |
| 780.4 | 0.81 | 1.92 | 0.54 | 704 1081 575 |
| 790.4 | 1.06 | 2.03 | 0.92 | 813 1126 760 |
| 800.4 | 1.27 | 2.13 | 1.21 | 902 1168 882 |
| 810.4 | 1.46 | 2.22 | 1.45 | 978 1208 975 |
| 820.4 | 1.63 | 2.31 | 1.64 | 1047 1247 1052 |
| 830.4 | 1.78 | 2.39 | 1.82 | 1108 1284 1119 |
| 840.4 | 1.92 | 2.47 | 1.96 | 1165 1320 1178 |
| 850.4 | 2.05 | 2.54 | 2.10 | 1218 1354 1232 |
| 860.4 | 2.17 | 2.60 | 2.22 | 1268 1388 1281 |
| 870.4 | 2.28 | 2.66 | 2.33 | 1315 1421 1327 |
| 880.4 | 2.39 | 2.72 | 2.43 | 1360 1453 1371 |
| 890.4 | 2.48 | 2.78 | 2.52 | 1403 1484 1412 |
| 900.4 | 2.57 | 2.83 | 2.60 | 1444 1515 1452 |
| 910.4 | 2.66 | 2.88 | 2.68 | 1484 1545 1490 |
| 920.4 | 2.74 | 2.93 | 2.75 | 1523 1575 1527 |
| 930.4 | 2.81 | 2.97 | 2.82 | 1560 1604 1562 |
| 940.4 | 2.88 | 3.01 | 2.88 | 1597 1633 1597 |
| 950.4 | 2.95 | 3.05 | 2.94 | 1632 1661 1630 |
| 960.4 | 3.01 | 3.09 | 3.00 | 1667 1689 1663 |
| 970.4 | 3.07 | 3.13 | 3.05 | 1701 1717 1695 |

Where some of the whole tensor's principal values are negative and others positive the crystal is hyperbolic, and guides light on cones. These are the ranges over which the number of negative values stays the same, leaving out those narrower than 3 cm⁻¹:

| From (cm⁻¹) | To (cm⁻¹) | Signs |
| --- | --- | --- |
| 92 | 102 | one principal value negative |
| 199 | 202 | one principal value negative |
| 214 | 217 | one principal value negative |
| 228 | 232 | one principal value negative |
| 242 | 245 | one principal value negative |
| 251 | 257 | one principal value negative |
| 257 | 262 | one principal value negative |
| 275 | 279 | one principal value negative |
| 297 | 306 | one principal value negative |
| 310 | 334 | one principal value negative |
| 335 | 345 | one principal value negative |
| 353 | 361 | one principal value negative |
| 361 | 367 | two negative |
| 368 | 376 | two negative |
| 386 | 395 | one principal value negative |
| 413 | 420 | one principal value negative |
| 421 | 426 | one principal value negative |
| 426 | 435 | one principal value negative |
| 435 | 438 | two negative |
| 438 | 446 | one principal value negative |
| 451 | 473 | two negative |
| 473 | 484 | one principal value negative |
| 492 | 507 | one principal value negative |
| 512 | 516 | one principal value negative |
| 516 | 530 | two negative |
| 530 | 539 | one principal value negative |
| 542 | 548 | two negative |
| 548 | 555 | one principal value negative |
| 555 | 559 | two negative |
| 559 | 572 | one principal value negative |
| 572 | 581 | two negative |
| 581 | 588 | one principal value negative |
| 588 | 603 | two negative |
| 604 | 617 | two negative |
| 617 | 621 | all three negative |
| 621 | 643 | two negative |
| 643 | 653 | one principal value negative |
| 653 | 664 | two negative |
| 665 | 681 | one principal value negative |
| 681 | 685 | two negative |
| 686 | 723 | two negative |
| 723 | 742 | one principal value negative |
| 746 | 778 | one principal value negative |

A flat face binds a surface polariton near where ε rises through −1, and a small sphere resonates where it rises through −2. Taking each axis as if it were isotropic, and leaving out crossings that lie within 1 cm⁻¹ of a mode with strength along that axis:

| Axis | ε = −1 (cm⁻¹) | ε = −2 (cm⁻¹) |
| --- | --- | --- |
| x | 83, 98, 157, 258, 303, 354, 372, 417, 424, 429, 437, 459, 515, 530, 547, 558, 586, 601, 612, 641, 666, 684, 724, 750 | 83, 98, 157, 258, 303, 354, 371, 417, 424, 429, 437, 459, 515, 530, 547, 558, 586, 601, 612, 639, 664, 684, 712, 748 |
| y | 95, 177, 229, 240, 260, 278, 329, 336, 364, 388, 437, 478, 527, 570, 575, 615, 633, 666, 682 | 94, 177, 229, 240, 260, 277, 328, 335, 364, 388, 437, 476, 526, 569, 574, 614, 625, 661 |
| z | 94, 202, 217, 244, 257, 299, 326, 336, 365, 429, 443, 469, 500, 514, 540, 550, 557, 599, 628, 683, 715, 761 | 93, 202, 217, 244, 256, 298, 325, 336, 360, 364, 429, 443, 467, 499, 514, 540, 549, 556, 598, 623, 682, 710, 756 |

With a break of under 0.5 cm⁻¹ taken as none, the widest band in which ε is under −1 is 685.6–724.1 cm⁻¹ along x, 542.5–570.0 cm⁻¹ along y and 685.6–715.2 cm⁻¹ along z. Such a band can end within 1 cm⁻¹ of a mode, and so at a crossing that the table leaves out.

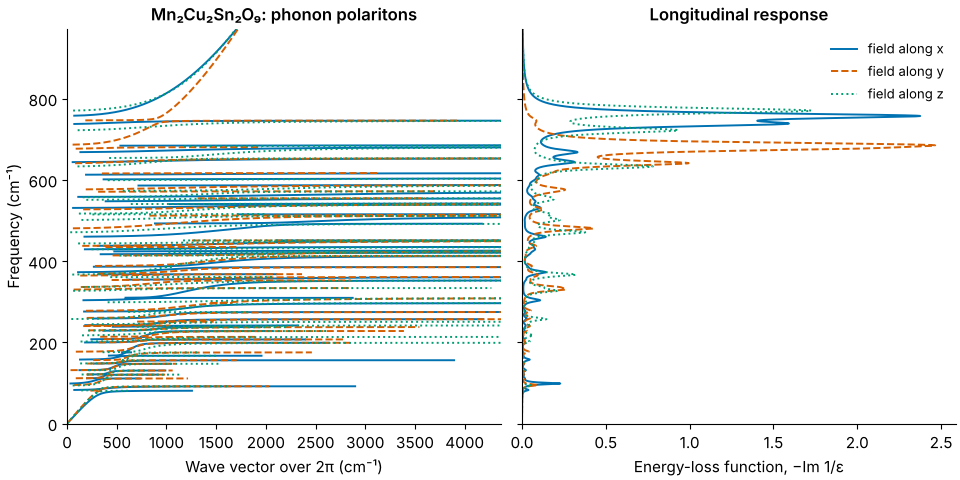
Left: the dispersion of light in polymorph F1 of Mn2Cu2Sn2O9, without damping, for a field along each Cartesian axis. No wave travels where a curve is missing. Right: the energy-loss function with the assumed widths, which peaks at the longitudinal frequencies.

The widest ranges over which it is hyperbolic without a break, on a grid with steps of 0.16 cm⁻¹, are 621–742, 512–617 and 310–345 cm⁻¹.
